# Inelastic neutron scattering: MgTiH2N, polymorph S1

The nominal charges in MgTiH2N are Mg +2, Ti +3, H -1 and N -3.

The phonons here are calculated in the learned interatomic potential that was used for the structure search.

A neutron that creates a phonon loses that phonon's energy, so the scattering at each momentum transfer Q maps the spectrum. For one mode of angular frequency ω and eigenvector e, the strength is |Σ b·exp(−Q·U·Q/2)·(Q·e)/√m|²·(n + 1)·ħ/(2ω). Σ runs over the primitive cell's N atoms, b is the natural element's coherent scattering length in pymatgen's table, U the atom's mean square displacement, m its mass and n the mode's occupation. The dynamical matrix is taken at Q with the atoms' positions in its phases, so e already holds the phase factor through which the atoms interfere. S(Q, E) is the sum of the strengths in an energy bin, averaged over the directions of Q, and divided by N and by the bin's width. Modes under 0.1 THz are left out.

Polymorph S1's values are those of ordering S1 (Cc, 60 atoms) alone. It stands for 100% of the weight at 300 K, which is its own and that of any other orderings that weren't calculated and are assigned to it. It is periodic, so disorder among the sites isn't included.

## Polymorph S1

The phonons are the learned potential's, from a supercell of 3660 atoms. In each of 40 shells of Q, 0.25 1/Å thick, 100 vectors were drawn at random. The table gives S(Q, E) in thousandths of fm² per meV and atom, averaged over ranges of Q in 1/Å. Empty rows are skipped. Below the optical modes the scattering comes from few of the vectors, and is the least sure. Warming fills the low modes, but its thermal factor also weakens every one-phonon line, so the warm spectrum can lie under the cold one at high energies.

| Energy (meV) | 20 K, Q 0 to 2 | 20 K, Q 2 to 4 | 20 K, Q 4 to 6 | 20 K, Q 6 to 8 | 20 K, Q 8 to 10 | 300 K, Q 2 to 10 |
| --- | --- | --- | --- | --- | --- | --- |
| 0.0 to 2.6 | 0.1 | 0.9 | 0.7 | 2.3 | 2.5 | 12.5 |
| 2.6 to 5.2 | 0.3 | 2.5 | 4.1 | 16.7 | 15.7 | 51.4 |
| 5.2 to 7.8 | 0.2 | 3.2 | 9.8 | 13.0 | 27.6 | 47.5 |
| 7.8 to 10.4 | 1.7 | 12.4 | 31.5 | 50.5 | 69.8 | 70.0 |
| 10.4 to 13.0 | 0.4 | 2.3 | 6.5 | 12.7 | 17.3 | 22.1 |
| 13.0 to 15.5 | 0.5 | 3.5 | 11.2 | 16.8 | 25.1 | 26.0 |
| 15.5 to 18.1 | 1.4 | 13.6 | 30.4 | 49.2 | 73.5 | 62.1 |
| 18.1 to 20.7 | 0.5 | 7.3 | 15.2 | 26.2 | 44.1 | 34.5 |
| 20.7 to 23.3 | 0.5 | 6.3 | 12.1 | 24.6 | 40.3 | 30.0 |
| 23.3 to 25.9 | 0.4 | 7.2 | 17.3 | 32.8 | 48.2 | 35.8 |
| 25.9 to 28.5 | 0.8 | 9.8 | 22.7 | 38.3 | 61.7 | 42.1 |
| 28.5 to 31.1 | 1.0 | 8.9 | 22.5 | 38.4 | 56.3 | 38.6 |
| 31.1 to 33.7 | 1.4 | 10.2 | 28.1 | 47.4 | 70.5 | 46.3 |
| 33.7 to 36.3 | 1.1 | 6.0 | 16.2 | 26.3 | 42.7 | 26.0 |
| 36.3 to 38.9 | 1.2 | 5.6 | 14.5 | 23.9 | 36.0 | 22.1 |
| 38.9 to 41.5 | 0.9 | 3.3 | 9.5 | 13.4 | 23.8 | 13.3 |
| 41.5 to 44.0 | 0.9 | 4.3 | 13.2 | 19.9 | 30.6 | 17.7 |
| 44.0 to 46.6 | 1.1 | 5.0 | 13.0 | 22.0 | 34.3 | 18.3 |
| 46.6 to 49.2 | 0.7 | 2.7 | 7.6 | 12.9 | 19.3 | 10.3 |
| 49.2 to 51.8 | 0.3 | 1.4 | 3.9 | 6.4 | 11.4 | 5.9 |
| 51.8 to 54.4 | 0.2 | 0.7 | 2.6 | 4.1 | 5.3 | 3.2 |
| 54.4 to 57.0 | 0.1 | 3.4 | 9.7 | 21.1 | 27.4 | 16.0 |
| 57.0 to 59.6 | 0.3 | 8.4 | 19.2 | 37.9 | 57.3 | 31.6 |
| 59.6 to 62.2 | 2.4 | 18.9 | 51.6 | 92.7 | 138.1 | 76.3 |
| 62.2 to 64.8 | 1.8 | 12.7 | 33.8 | 61.7 | 92.3 | 50.2 |
| 64.8 to 67.4 | 0.6 | 2.8 | 8.5 | 13.7 | 24.1 | 12.3 |
| 67.4 to 70.0 | 1.1 | 8.7 | 25.1 | 45.3 | 67.2 | 36.4 |
| 70.0 to 72.5 | 5.0 | 36.5 | 93.1 | 174.7 | 261.6 | 139.8 |
| 72.5 to 75.1 | 3.7 | 15.2 | 38.2 | 71.5 | 104.9 | 56.4 |
| 75.1 to 77.7 | 4.8 | 19.2 | 49.0 | 84.0 | 137.4 | 70.2 |
| 77.7 to 80.3 | 0.5 | 1.8 | 2.6 | 6.9 | 12.0 | 5.6 |
| 98.5 to 101.0 | 0.2 | 6.6 | 12.0 | 16.3 | 16.1 | 11.5 |
| 101.0 to 103.6 | 0.5 | 16.2 | 24.2 | 38.1 | 31.8 | 25.0 |
| 103.6 to 106.2 | 0.5 | 11.4 | 16.3 | 23.3 | 22.2 | 16.6 |
| 106.2 to 108.8 | 0.3 | 8.4 | 16.1 | 22.3 | 20.1 | 15.5 |
| 108.8 to 111.4 | 0.4 | 6.5 | 12.3 | 16.8 | 16.0 | 11.5 |
| 111.4 to 114.0 | 0.5 | 10.8 | 19.7 | 22.2 | 22.7 | 17.2 |
| 114.0 to 116.6 | 0.7 | 10.1 | 20.9 | 27.5 | 25.9 | 19.1 |
| 116.6 to 119.2 | 0.6 | 10.9 | 23.5 | 29.8 | 29.0 | 21.1 |
| 119.2 to 121.8 | 0.4 | 8.0 | 16.9 | 22.6 | 20.1 | 15.3 |
| 121.8 to 124.4 | 1.0 | 15.9 | 29.9 | 39.5 | 40.3 | 28.4 |
| 124.4 to 127.0 | 1.0 | 10.5 | 20.9 | 28.9 | 25.9 | 19.5 |
| 127.0 to 129.5 | 1.3 | 17.6 | 33.4 | 49.5 | 48.3 | 33.5 |
| 129.5 to 132.1 | 0.7 | 5.6 | 10.3 | 13.4 | 12.3 | 9.4 |
| 132.1 to 134.7 | 1.3 | 4.9 | 10.2 | 13.3 | 14.6 | 9.7 |
| 134.7 to 137.3 | 2.1 | 9.3 | 20.1 | 24.9 | 25.2 | 18.1 |
| 137.3 to 139.9 | 2.1 | 7.6 | 16.5 | 23.2 | 22.5 | 15.8 |
| 139.9 to 142.5 | 2.8 | 12.4 | 27.1 | 35.0 | 35.8 | 24.7 |
| 142.5 to 145.1 | 0.8 | 3.2 | 7.4 | 9.4 | 9.9 | 6.7 |
| 145.1 to 147.7 | 0.1 | 1.5 | 2.7 | 3.9 | 3.6 | 2.6 |
| 147.7 to 150.3 | 2.5 | 10.4 | 26.1 | 33.7 | 32.4 | 22.9 |
| 150.3 to 152.9 | 3.3 | 14.5 | 31.8 | 46.5 | 42.3 | 29.9 |
| 152.9 to 155.5 | 0.7 | 4.5 | 9.3 | 11.7 | 13.0 | 8.4 |
| 155.5 to 158.0 | 0.5 | 2.9 | 6.0 | 8.3 | 7.2 | 5.3 |
| 158.0 to 160.6 | 1.0 | 4.4 | 11.2 | 15.8 | 15.5 | 10.6 |
| 160.6 to 163.2 | 2.5 | 9.4 | 21.4 | 26.5 | 29.5 | 20.0 |
| 163.2 to 165.8 | 1.3 | 5.2 | 14.7 | 16.3 | 18.9 | 12.6 |
| 171.0 to 173.6 | 3.4 | 16.7 | 39.1 | 50.0 | 55.2 | 37.4 |
| 184.0 to 186.5 | 4.3 | 13.2 | 33.3 | 47.2 | 47.4 | 31.0 |
| 186.5 to 189.1 | 0.2 | 0.7 | 1.4 | 1.9 | 2.4 | 1.4 |

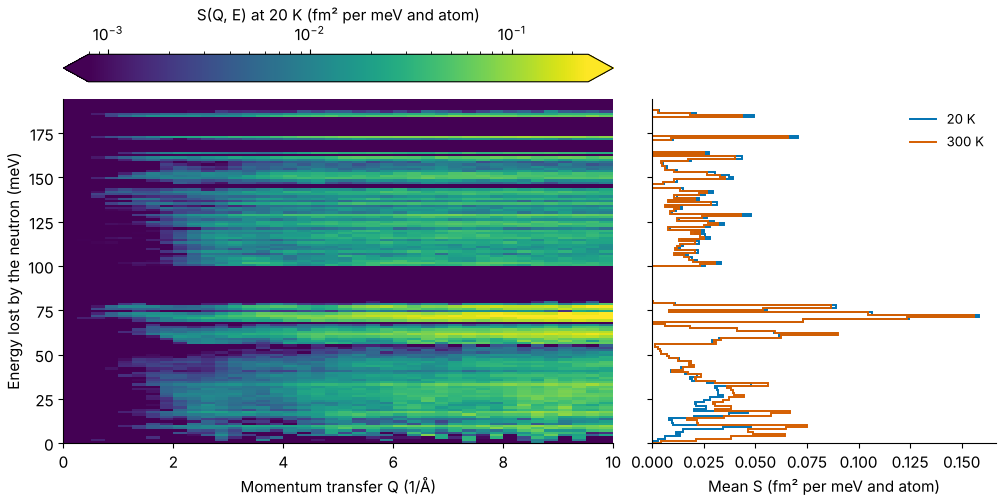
The coherent one-phonon scattering by a powder of S1 at 20 K (left, on a logarithmic scale), and its mean over Q from 2 to 10 1/Å at two temperatures (right). The speckle comes from sampling 100 vectors in each shell of Q.

These are the peaks of the mean spectrum at 20 K. A peak is a bin, 1.30 meV wide, that stands over three combined standard errors above the dip between it and any higher one. The search starts after the first bin that lies wholly above 0.1 THz, and at most the ten highest are listed.

| Energy (meV) | THz | S (fm² per meV and atom) | Standard error of S over ten batches of directions |
| --- | --- | --- | --- |
| 9.7 | 2.35 | 0.0478 | ±0.0016 |
| 17.5 | 4.23 | 0.0462 | ±0.0010 |
| 33.0 | 7.99 | 0.0479 | ±0.0007 |
| 61.5 | 14.88 | 0.0894 | ±0.0023 |
| 71.9 | 17.38 | 0.1586 | ±0.0022 |
| 77.1 | 18.64 | 0.0893 | ±0.0027 |
| 128.9 | 31.17 | 0.0477 | ±0.0009 |
| 161.3 | 39.00 | 0.0434 | ±0.0009 |
| 172.9 | 41.82 | 0.0705 | ±0.0008 |
| 184.6 | 44.64 | 0.0495 | ±0.0009 |

## Limits

As a test, six supercells were drawn from the harmonic phonons' own distribution of displacements, with zero-point motion. This is the rms force that the harmonic constants miss in them, as a share of the whole, at the first of 100, 300 and 600 K where it passes 40%. The test's supercell is smaller than the phonons', and has harmonic constants of its own. A large share need not shift an element's mean frequency much.

| T (K) | All atoms of S1 | H | N | Mg | Ti |
| --- | --- | --- | --- | --- | --- |
| 300 | 34% | 39% | 18% | 43% | 32% |

The bars cover the sampling alone. Incoherent scattering, absorption, scattering by several phonons and the modes' widths are left out, as is which Q and E an instrument can reach. For Mg in S1 43% of the rms force isn't harmonic at 300 K, so that element's motion is rough from there. No separate long-range electric term is added to the phonons, so the splitting of longitudinal from transverse optical modes is missing at Γ and rough near it. Ordinary hydrogen scatters mostly incoherently, so a measured spectrum would follow its own motion instead.
